# Powder patterns and thermal motion: Mg3TeI10, polymorph S1

DFT here is VASP in r²SCAN+rVV10.

The nominal charges in Mg3TeI10 are Mg +2, Te +4 and I -1.

The phonons here are calculated in the learned interatomic potential that was used for the structure search.

A powder pattern is how a laboratory would recognise the phase. The lines' places follow from the cell by Bragg's law, λ = 2d sin θ, and their strengths from the structure factor F = Σ f·exp(−2π² g·U·g)·exp(2πi g·r), summed over the atoms. Here g is the reciprocal vector of length 1/d, r an atom's place, U its tensor of mean square displacements, and f its scattering strength. For X-rays f starts at the atomic number and falls with sin θ/λ, and for neutrons it's a fixed length, which doesn't grow with the atomic number. Both come from standard tables for neutral, natural atoms. The wavelength is set to λ = 1.5406 Å (copper Kα₁) throughout.

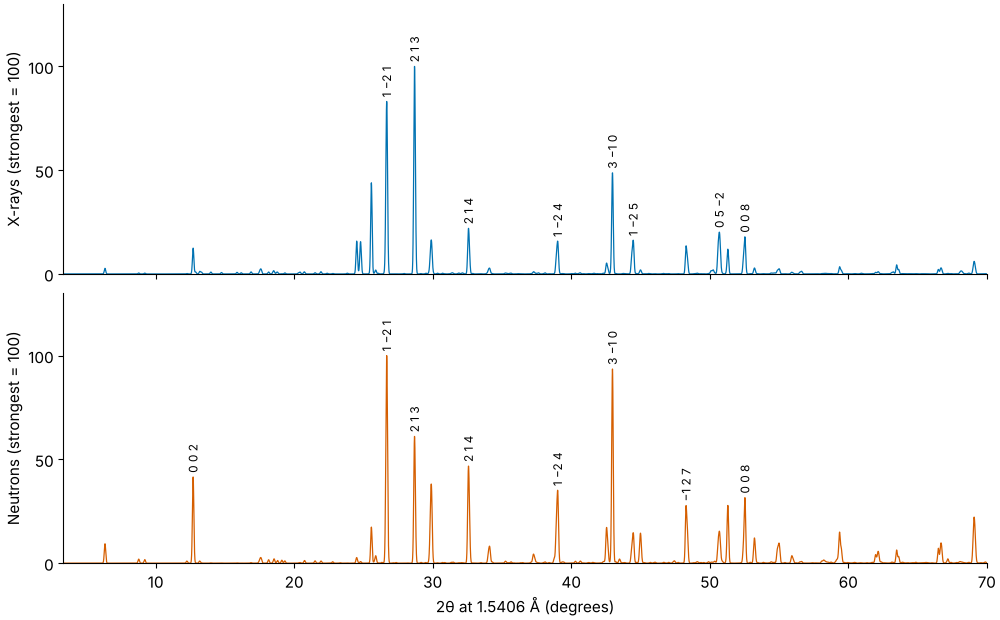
The calculated powder pattern of S1, for X-rays (top) and neutrons (bottom). Lines are given a full width of 0.12°, and some strong peaks are labelled, in the conventional cell of S1, by the reflection that adds the most at their top.

## Polymorph S1

DFT's static cell, in P-1, has a = 7.225, b = 11.047 and c = 14.625 Å, with α = 70.9°, β = 80.4° and γ = 70.9°. The thermal strain comes from the learned potential's phonons in twelve strained cells. To first order it is the elastic compliance times Σ E·γ/V, where E is a mode's energy with its zero-point part, γ its Grüneisen tensor and V the volume. At 300 K that gives 0.77%, 0.78% and 0.92% along a, b and c. The cell then has a = 7.280, b = 11.133 and c = 14.760 Å, with α = 71.0°, β = 80.4° and γ = 70.9°, which is 2.5% larger in volume. The fractional coordinates are left as DFT's.

### Thermal motion

An atom of mass m has U = Σ E·e·e*/(m·ω²), averaged over the mesh's wave vectors and summed over the branches, where E is a mode's energy with its zero-point part and e the atom's part of its eigenvector. These come from the learned potential's harmonic phonons, on a mesh of 12×8×6. A finite mesh misses a little of the longest waves' motion. At 300 K the distinct sites have the following, in Å², with B = 8π²U for the mean.

| Element and Wyckoff letter | x | y | z | Least U | Middle | Greatest | Mean U | B |
| --- | --- | --- | --- | --- | --- | --- | --- | --- |
| Mg i | 0.4006 | 0.2001 | 0.4989 | 0.0173 | 0.0194 | 0.0271 | 0.0213 | 1.68 |
| Mg i | 0.7990 | 0.4003 | 0.4994 | 0.0175 | 0.0193 | 0.0280 | 0.0216 | 1.71 |
| Mg b | 0.0000 | 0.0000 | 0.5000 | 0.0175 | 0.0194 | 0.0279 | 0.0216 | 1.70 |
| Mg a | 0.0000 | 0.0000 | 0.0000 | 0.0214 | 0.0280 | 0.0293 | 0.0262 | 2.07 |
| Te i | 0.3864 | 0.2273 | 0.0000 | 0.0184 | 0.0192 | 0.0209 | 0.0195 | 1.54 |
| I i | 0.4508 | 0.3508 | 0.6193 | 0.0165 | 0.0185 | 0.0193 | 0.0181 | 1.43 |
| I i | 0.1496 | 0.4493 | 0.3787 | 0.0168 | 0.0187 | 0.0202 | 0.0185 | 1.46 |
| I i | 0.1227 | 0.3515 | 0.1255 | 0.0192 | 0.0370 | 0.0408 | 0.0323 | 2.55 |
| I i | 0.5253 | 0.5469 | 0.1256 | 0.0192 | 0.0372 | 0.0419 | 0.0328 | 2.59 |
| I i | 0.9171 | 0.7511 | 0.1236 | 0.0202 | 0.0232 | 0.0360 | 0.0265 | 2.09 |
| I i | 0.2994 | 0.9484 | 0.1274 | 0.0193 | 0.0228 | 0.0232 | 0.0218 | 1.72 |
| I i | 0.2820 | 0.8518 | 0.8761 | 0.0201 | 0.0239 | 0.0358 | 0.0266 | 2.10 |
| I i | 0.9495 | 0.8476 | 0.3804 | 0.0168 | 0.0181 | 0.0196 | 0.0182 | 1.43 |
| I i | 0.2492 | 0.7508 | 0.6221 | 0.0169 | 0.0189 | 0.0198 | 0.0185 | 1.46 |
| I i | 0.3496 | 0.0471 | 0.3803 | 0.0166 | 0.0185 | 0.0191 | 0.0180 | 1.43 |

| T (K) | Mean U of Mg | Mean U of Te | Mean U of I |
| --- | --- | --- | --- |
| 0 | 0.0044 | 0.0017 | 0.0022 |
| 100 | 0.0087 | 0.0068 | 0.0080 |
| 200 | 0.0153 | 0.0131 | 0.0155 |
| 300 | 0.0223 | 0.0195 | 0.0231 |
| 400 | 0.0294 | 0.0259 | 0.0308 |
| 600 | 0.0437 | 0.0388 | 0.0461 |
| 900 | 0.0653 | 0.0581 | 0.0691 |

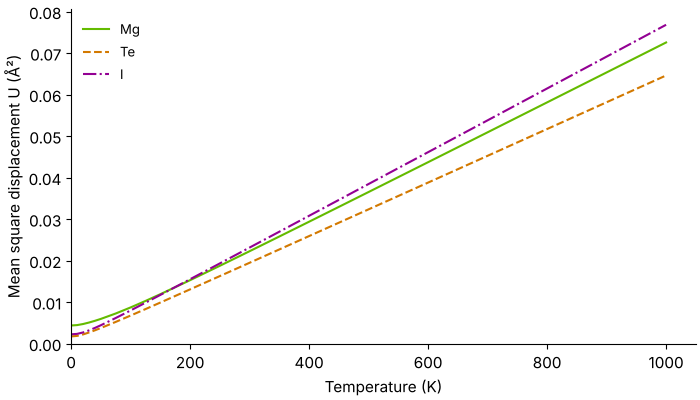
The harmonic mean square displacement along one direction in S1, averaged over directions and over each element's atoms. What remains at 0 K is zero-point motion.

### The strongest X-ray line, worked through

For 0 0 4, d = 3.4805 Å, so 2θ = 25.57° and sin θ/λ = 0.1437 per Å. Each element's sum is over its atoms in the calculated cell of 28, and holds their phases and thermal factors.

| Element | f (electrons) | Sum, real part | Imaginary part |
| --- | --- | --- | --- |
| Mg | 9.60 | 5.733 | 0.000 |
| Te | 45.27 | 1.934 | 0.000 |
| I | 46.14 | −19.187 | 0.000 |

Adding f times each sum gives |F| = 742.8 electrons. The line's strength is |F|² times the number of equivalent reflections, 2, times the Lorentz and polarisation factor (1 + cos²2θ)/(sin²θ·cos θ) = 38.0. Neutrons have the same form without the factor 1 + cos²2θ.

### Lines

From 2θ = 3.1° to 70°, 161 distinct reflections reach 1% of the strongest for X-rays or for neutrons. These are the 150 strongest. Reflections that overlap are listed apart.

| h k l | d (Å) | 2θ (°) | Equivalents | X-ray F (electrons) | X-ray strength (strongest = 100) | Neutron F (fm) | Neutron strength (strongest = 100) |
| --- | --- | --- | --- | --- | --- | --- | --- |
| 0 0 1 | 13.9221 | 6.34 | 2 | 44.5 | 6.2 | 11.0 | 22.5 |
| 0 1 0 | 10.0638 | 8.78 | 2 | 25.4 | 1.0 | 6.9 | 4.7 |
| 0 1 1 | 9.5912 | 9.21 | 2 | 24.9 | 0.9 | 6.8 | 4.1 |
| 0 1 −1 | 7.2178 | 12.25 | 2 | 24.3 | 0.5 | 6.9 | 2.4 |
| 0 0 2 | 6.9610 | 12.71 | 2 | 192.6 | 28.4 | 46.3 | 100.0 |
| 1 0 0 | 6.8647 | 12.89 | 2 | 53.6 | 2.1 | 2.4 | 0.3 |
| 0 1 2 | 6.7136 | 13.18 | 2 | 23.9 | 0.4 | 7.0 | 2.1 |
| 1 1 1 | 6.7079 | 13.19 | 2 | 57.2 | 2.3 | 2.8 | 0.3 |
| 1 1 0 | 6.6480 | 13.31 | 2 | 53.0 | 2.0 | 2.2 | 0.2 |
| 1 0 1 | 6.3270 | 13.99 | 2 | 57.6 | 2.1 | 2.7 | 0.3 |
| 1 0 −1 | 5.9998 | 14.75 | 2 | 52.6 | 1.6 | 2.2 | 0.2 |
| 1 1 2 | 5.5779 | 15.88 | 2 | 59.8 | 1.7 | 3.1 | 0.3 |
| 1 1 −1 | 5.4760 | 16.17 | 2 | 53.0 | 1.3 | 2.5 | 0.2 |
| 0 2 1 | 5.2465 | 16.89 | 2 | 72.7 | 2.3 | 4.8 | 0.6 |
| 1 0 2 | 5.0599 | 17.51 | 2 | 61.0 | 1.5 | 3.4 | 0.3 |
| 1 2 1 | 5.0498 | 17.55 | 2 | 73.2 | 2.1 | 12.7 | 4.0 |
| 0 2 0 | 5.0319 | 17.61 | 2 | 75.7 | 2.3 | 5.1 | 0.6 |
| 1 −1 0 | 5.0276 | 17.63 | 2 | 70.8 | 2.0 | 12.4 | 3.8 |
| −1 1 1 | 4.8819 | 18.16 | 2 | 76.2 | 2.1 | 13.1 | 4.0 |
| 0 2 2 | 4.7956 | 18.49 | 2 | 78.9 | 2.2 | 5.5 | 0.7 |
| 1 2 0 | 4.7793 | 18.55 | 2 | 74.9 | 2.0 | 12.9 | 3.7 |
| 1 2 2 | 4.7157 | 18.80 | 2 | 65.0 | 1.5 | 11.7 | 3.0 |
| 0 0 3 | 4.6407 | 19.11 | 2 | 23.8 | 0.2 | 12.8 | 3.4 |
| 1 −1 1 | 4.5891 | 19.33 | 2 | 60.4 | 1.2 | 11.3 | 2.6 |
| 0 2 −1 | 4.3446 | 20.43 | 2 | 83.4 | 2.0 | 6.2 | 0.7 |
| −1 1 2 | 4.2767 | 20.75 | 2 | 74.4 | 1.6 | 12.8 | 2.9 |
| 1 2 −1 | 4.1287 | 21.51 | 2 | 72.2 | 1.4 | 12.7 | 2.7 |
| 0 2 3 | 4.0504 | 21.93 | 2 | 86.4 | 1.9 | 6.7 | 0.7 |
| 1 2 3 | 4.0475 | 21.94 | 2 | 50.6 | 0.6 | 10.6 | 1.8 |
| 1 −1 2 | 3.9006 | 22.78 | 2 | 49.4 | 0.6 | 10.5 | 1.6 |
| −1 2 1 | 3.6302 | 24.50 | 2 | 241.2 | 11.5 | 11.8 | 1.8 |
| 1 3 1 | 3.6285 | 24.51 | 2 | 254.6 | 12.8 | 13.3 | 2.3 |
| 2 1 1 | 3.6269 | 24.52 | 2 | 248.6 | 12.2 | 12.8 | 2.1 |
| 0 2 −2 | 3.6089 | 24.65 | 2 | 82.8 | 1.3 | 6.4 | 0.5 |
| 1 3 2 | 3.5911 | 24.77 | 2 | 257.3 | 12.8 | 3.2 | 0.1 |
| 1 −2 0 | 3.5886 | 24.79 | 2 | 257.1 | 12.8 | 3.3 | 0.1 |
| −1 1 3 | 3.5873 | 24.80 | 2 | 53.5 | 0.6 | 11.0 | 1.5 |
| 2 1 0 | 3.5847 | 24.82 | 2 | 244.7 | 11.6 | 1.7 | 0.0 |
| 0 0 4 | 3.4805 | 25.57 | 2 | 742.8 | 100.0 | 59.3 | 41.8 |
| 1 2 −2 | 3.4531 | 25.78 | 2 | 48.1 | 0.4 | 10.4 | 1.3 |
| −1 2 2 | 3.4414 | 25.87 | 2 | 94.5 | 1.6 | 15.0 | 2.6 |
| 2 1 2 | 3.4394 | 25.88 | 2 | 86.9 | 1.3 | 16.0 | 3.0 |
| 1 3 0 | 3.4364 | 25.91 | 2 | 86.6 | 1.3 | 16.0 | 3.0 |
| 1 3 3 | 3.3435 | 26.64 | 2 | 674.5 | 75.6 | 93.4 | 95.9 |
| 1 −2 1 | 3.3383 | 26.68 | 2 | 674.4 | 75.4 | 93.4 | 95.6 |
| 2 1 −1 | 3.3344 | 26.71 | 2 | 664.8 | 73.1 | 92.1 | 92.9 |
| −1 2 3 | 3.1112 | 28.67 | 2 | 776.8 | 85.8 | 75.8 | 55.0 |
| 2 1 3 | 3.1103 | 28.68 | 2 | 783.8 | 87.3 | 76.9 | 56.5 |
| 1 3 −1 | 3.1050 | 28.73 | 2 | 776.2 | 85.3 | 75.8 | 54.7 |
| 1 3 4 | 2.9923 | 29.84 | 2 | 341.9 | 15.3 | 66.1 | 38.8 |
| 1 −2 2 | 2.9862 | 29.90 | 2 | 349.8 | 15.9 | 67.0 | 39.7 |
| 2 1 −2 | 2.9830 | 29.93 | 2 | 358.2 | 16.6 | 68.1 | 40.9 |
| −1 2 4 | 2.7472 | 32.57 | 2 | 433.9 | 20.4 | 77.9 | 45.7 |
| 2 1 4 | 2.7470 | 32.57 | 2 | 438.6 | 20.8 | 78.6 | 46.5 |
| 1 3 −2 | 2.7411 | 32.64 | 2 | 433.6 | 20.2 | 77.9 | 45.5 |
| 1 3 5 | 2.6331 | 34.02 | 2 | 181.4 | 3.2 | 37.4 | 9.7 |
| 1 −2 3 | 2.6274 | 34.10 | 2 | 169.9 | 2.8 | 35.9 | 8.9 |
| 2 1 −3 | 2.6249 | 34.13 | 2 | 162.2 | 2.6 | 34.9 | 8.4 |
| 0 4 2 | 2.6233 | 34.15 | 2 | 75.2 | 0.6 | 14.1 | 1.4 |
| 0 4 1 | 2.6128 | 34.29 | 2 | 73.4 | 0.5 | 14.0 | 1.3 |
| 0 4 3 | 2.5444 | 35.24 | 2 | 83.0 | 0.6 | 15.4 | 1.5 |
| 0 4 0 | 2.5160 | 35.66 | 2 | 82.5 | 0.6 | 15.2 | 1.5 |
| 2 1 5 | 2.4112 | 37.26 | 2 | 94.2 | 0.7 | 26.5 | 4.1 |
| −1 2 5 | 2.4112 | 37.26 | 2 | 103.0 | 0.9 | 27.8 | 4.6 |
| 1 3 −3 | 2.4058 | 37.35 | 2 | 114.9 | 1.1 | 29.4 | 5.1 |
| 0 0 6 | 2.3203 | 38.78 | 2 | 58.1 | 0.2 | 31.8 | 5.5 |
| 1 3 6 | 2.3119 | 38.93 | 2 | 492.1 | 17.7 | 87.4 | 41.5 |
| 1 −2 4 | 2.3069 | 39.01 | 2 | 490.9 | 17.6 | 87.3 | 41.2 |
| 2 1 −4 | 2.3050 | 39.05 | 2 | 493.2 | 17.7 | 87.7 | 41.5 |
| 3 3 3 | 2.2360 | 40.30 | 2 | 85.2 | 0.5 | 15.7 | 1.3 |
| 3 0 2 | 2.2183 | 40.64 | 2 | 85.4 | 0.5 | 15.7 | 1.2 |
| 2 1 6 | 2.1234 | 42.54 | 2 | 304.4 | 5.6 | 64.2 | 19.1 |
| −1 2 6 | 2.1232 | 42.55 | 2 | 297.7 | 5.3 | 63.2 | 18.5 |
| 1 3 −4 | 2.1187 | 42.64 | 2 | 292.0 | 5.1 | 62.5 | 18.0 |
| 0 5 2 | 2.1042 | 42.95 | 2 | 816.7 | 39.2 | 132.0 | 79.4 |
| 3 −1 0 | 2.1023 | 42.99 | 2 | 825.8 | 40.0 | 133.5 | 81.0 |
| 3 4 2 | 2.1021 | 42.99 | 2 | 828.4 | 40.3 | 133.9 | 81.5 |
| 0 5 1 | 2.0798 | 43.48 | 2 | 7.3 | 0.0 | 16.2 | 1.2 |
| 1 3 7 | 2.0400 | 44.37 | 2 | 580.6 | 18.4 | 63.1 | 17.1 |
| 1 −2 5 | 2.0359 | 44.46 | 2 | 580.2 | 18.3 | 63.1 | 17.1 |
| 2 1 −5 | 2.0344 | 44.50 | 2 | 584.4 | 18.5 | 63.8 | 17.4 |
| 0 5 4 | 2.0156 | 44.94 | 2 | 122.1 | 0.8 | 40.4 | 6.9 |
| 3 4 4 | 2.0141 | 44.97 | 2 | 142.1 | 1.1 | 43.4 | 7.9 |
| 3 −1 2 | 2.0128 | 45.00 | 2 | 130.2 | 0.9 | 41.7 | 7.3 |
| 0 5 0 | 2.0128 | 45.00 | 2 | 98.8 | 0.5 | 37.3 | 5.8 |
| −3 1 2 | 2.0122 | 45.02 | 2 | 126.5 | 0.8 | 41.2 | 7.1 |
| 3 4 0 | 2.0107 | 45.05 | 2 | 115.5 | 0.7 | 39.8 | 6.6 |
| 2 1 7 | 1.8834 | 48.28 | 2 | 563.6 | 14.3 | 91.2 | 30.9 |
| −1 2 7 | 1.8832 | 48.29 | 2 | 569.2 | 14.6 | 92.1 | 31.6 |
| 1 3 −5 | 1.8795 | 48.39 | 2 | 569.0 | 14.5 | 92.2 | 31.5 |
| −2 4 1 | 1.8200 | 50.08 | 2 | 177.8 | 1.3 | 9.9 | 0.3 |
| 4 2 1 | 1.8181 | 50.13 | 2 | 204.6 | 1.7 | 14.2 | 0.7 |
| −2 4 2 | 1.8151 | 50.22 | 2 | 195.7 | 1.6 | 3.7 | 0.0 |
| 2 6 2 | 1.8142 | 50.25 | 2 | 195.8 | 1.6 | 3.6 | 0.0 |
| 4 2 2 | 1.8135 | 50.27 | 2 | 169.7 | 1.2 | 0.3 | 0.0 |
| 0 5 6 | 1.8027 | 50.59 | 2 | 572.1 | 13.3 | 56.5 | 11.0 |
| 3 4 6 | 1.8019 | 50.62 | 2 | 550.3 | 12.3 | 53.2 | 9.7 |
| 3 −1 4 | 1.7999 | 50.68 | 2 | 548.6 | 12.2 | 53.1 | 9.7 |
| −3 1 4 | 1.7991 | 50.70 | 2 | 546.3 | 12.1 | 52.8 | 9.6 |
| 0 5 −2 | 1.7987 | 50.71 | 2 | 572.1 | 13.2 | 56.6 | 11.0 |
| 3 4 −2 | 1.7970 | 50.77 | 2 | 548.2 | 12.1 | 53.0 | 9.6 |
| −2 4 3 | 1.7804 | 51.27 | 2 | 512.8 | 10.4 | 86.7 | 25.3 |
| 4 2 3 | 1.7791 | 51.31 | 2 | 482.0 | 9.1 | 81.8 | 22.5 |
| 2 6 1 | 1.7786 | 51.33 | 2 | 516.6 | 10.5 | 87.3 | 25.6 |
| 2 6 5 | 1.7438 | 52.43 | 2 | 567.2 | 12.0 | 65.5 | 13.9 |
| 2 −4 1 | 1.7418 | 52.49 | 2 | 563.3 | 11.8 | 65.0 | 13.7 |
| 0 0 8 | 1.7403 | 52.54 | 2 | 734.7 | 20.1 | 126.5 | 51.7 |
| 4 2 −1 | 1.7398 | 52.56 | 2 | 575.7 | 12.3 | 67.3 | 14.7 |
| −2 4 4 | 1.7207 | 53.19 | 2 | 255.1 | 2.4 | 59.4 | 11.2 |
| 4 2 4 | 1.7197 | 53.22 | 2 | 276.1 | 2.8 | 62.8 | 12.5 |
| 2 6 0 | 1.7182 | 53.27 | 2 | 269.0 | 2.6 | 61.5 | 12.0 |
| 2 6 6 | 1.6717 | 54.87 | 2 | 307.1 | 3.2 | 67.2 | 13.6 |
| 2 −4 2 | 1.6691 | 54.97 | 2 | 305.7 | 3.1 | 66.9 | 13.5 |
| 4 2 −2 | 1.6672 | 55.04 | 2 | 323.1 | 3.5 | 69.8 | 14.6 |
| −2 4 5 | 1.6433 | 55.91 | 2 | 160.3 | 0.8 | 37.6 | 4.1 |
| 4 2 5 | 1.6425 | 55.93 | 2 | 143.2 | 0.7 | 34.5 | 3.5 |
| 2 6 −1 | 1.6403 | 56.02 | 2 | 144.8 | 0.7 | 35.5 | 3.7 |
| 1 3 9 | 1.6273 | 56.50 | 2 | 223.7 | 1.6 | 19.2 | 1.1 |
| 1 −2 7 | 1.6245 | 56.61 | 2 | 215.2 | 1.5 | 18.0 | 0.9 |
| 2 1 −7 | 1.6236 | 56.65 | 2 | 220.2 | 1.5 | 18.8 | 1.0 |
| 2 6 7 | 1.5869 | 58.08 | 2 | 91.0 | 0.2 | 27.6 | 2.1 |
| 2 −4 3 | 1.5839 | 58.20 | 2 | 108.2 | 0.3 | 30.0 | 2.5 |
| 4 2 −3 | 1.5822 | 58.27 | 2 | 90.8 | 0.2 | 27.0 | 2.0 |
| 0 5 8 | 1.5607 | 59.15 | 2 | 15.0 | 0.0 | 24.3 | 1.6 |
| 3 4 8 | 1.5603 | 59.17 | 2 | 26.6 | 0.0 | 26.3 | 1.9 |
| 3 −1 6 | 1.5584 | 59.25 | 2 | 36.0 | 0.0 | 27.6 | 2.0 |
| −3 1 6 | 1.5575 | 59.28 | 2 | 41.2 | 0.0 | 28.4 | 2.2 |
| 0 5 −4 | 1.5567 | 59.32 | 2 | 33.9 | 0.0 | 27.1 | 2.0 |
| −2 4 6 | 1.5556 | 59.36 | 2 | 360.1 | 3.7 | 75.6 | 15.3 |
| 3 4 −4 | 1.5555 | 59.37 | 2 | 50.4 | 0.1 | 29.8 | 2.4 |
| 4 2 6 | 1.5551 | 59.38 | 2 | 377.9 | 4.0 | 78.7 | 16.5 |
| 2 6 −2 | 1.5525 | 59.49 | 2 | 360.0 | 3.6 | 75.8 | 15.3 |
| 2 6 8 | 1.4961 | 61.98 | 2 | 236.7 | 1.4 | 57.7 | 8.3 |
| 2 −4 4 | 1.4931 | 62.12 | 2 | 226.0 | 1.3 | 56.0 | 7.8 |
| 4 2 −4 | 1.4915 | 62.19 | 2 | 248.6 | 1.6 | 59.8 | 8.9 |
| 1 3 10 | 1.4716 | 63.13 | 2 | 225.0 | 1.2 | 12.9 | 0.4 |
| 1 −2 8 | 1.4692 | 63.24 | 2 | 224.3 | 1.2 | 12.8 | 0.4 |
| −2 4 7 | 1.4642 | 63.48 | 2 | 440.4 | 4.7 | 53.4 | 6.9 |
| 4 2 7 | 1.4639 | 63.50 | 2 | 455.4 | 5.0 | 56.3 | 7.6 |
| 2 6 −3 | 1.4610 | 63.64 | 2 | 443.0 | 4.7 | 53.7 | 6.9 |
| 2 6 9 | 1.4049 | 66.50 | 2 | 469.2 | 4.8 | 86.3 | 16.8 |
| 2 −4 5 | 1.4019 | 66.66 | 2 | 465.8 | 4.8 | 85.7 | 16.6 |
| 4 2 −5 | 1.4004 | 66.74 | 2 | 436.3 | 4.2 | 80.8 | 14.7 |
| 0 0 10 | 1.3922 | 67.19 | 2 | 159.7 | 0.5 | 45.5 | 4.6 |
| 1 8 5 | 1.3597 | 69.02 | 2 | 432.1 | 3.8 | 82.6 | 14.6 |
| 4 7 5 | 1.3589 | 69.06 | 2 | 404.7 | 3.3 | 77.6 | 12.9 |
| −1 7 1 | 1.3587 | 69.08 | 2 | 432.8 | 3.8 | 82.6 | 14.6 |
| 4 −3 1 | 1.3583 | 69.10 | 2 | 402.7 | 3.3 | 77.2 | 12.8 |
| 5 0 −1 | 1.3575 | 69.15 | 2 | 385.3 | 3.0 | 74.1 | 11.8 |
| 5 5 1 | 1.3570 | 69.17 | 2 | 388.2 | 3.1 | 74.7 | 11.9 |

## Limits

As a test, six supercells were drawn from the harmonic phonons' own distribution of displacements, with zero-point motion. This is the rms force that the harmonic constants miss in them, as a share of the whole, at the first of 100, 300 and 600 K where it passes 40%. A large share need not shift an element's mean frequency much.

| T (K) | All atoms of S1 | Mg | Te | I |
| --- | --- | --- | --- | --- |
| 600 | 43% | 48% | 36% | 42% |

Texture, absorption, anomalous scattering and diffuse scattering are left out. With the force constants interpolated between the supercell's own wave vectors, S1 has imaginary modes down to 0.09i THz, which are left out of any sum that meets them. At q = (0, 0, 1/4) in the conventional cell's reciprocal axes, interpolation gives 0.09i THz, and a supercell that holds that wave vector gives 0.19 THz. So that mode is an artefact of the interpolation. In S1 43% of the rms force at 600 K isn't harmonic, so its values at that temperature and above are rough. No separate long-range electric term is added to the phonons, so the splitting of longitudinal from transverse optical modes is missing at Γ and rough near it.




Further known sources of error: the form of the fit or interpolation.